# The vibrations of Hf8GaMo4

Hf8GaMo4 is treated as an alloy, with no charges. These are the harmonic vibrations of its low states, in a learned interatomic potential.

## S1, at 0.0 meV/atom

Harmonic phonons, in a supercell of 52 atoms: the mean frequency is 4.07 THz and the highest 8.28 THz.
At the few wave vectors tested for instability, no mode lies below 0.3i THz.
The zero-point energy is 25.3 meV/atom. The vibrational free energy is -38.1 meV/atom at 300 K and -374.1 at 900 K, with entropies of 4.59 and 7.84 k per atom.

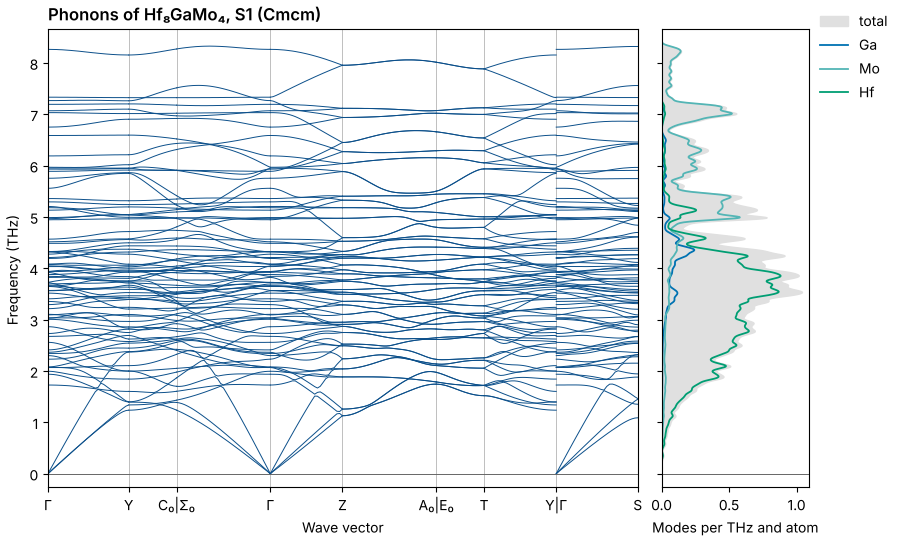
The phonon dispersion of S1, the lowest state, and its density of states by element, from finite displacements in a supercell of 832 atoms in the learned potential, with no splitting of longitudinal and transverse optical modes at Γ. No branch is imaginary. The top tenth of the frequency range, which ends near 8.3 THz, is 97% Mo by kinetic energy, and the lowest 15% of the modes are 90% Hf.

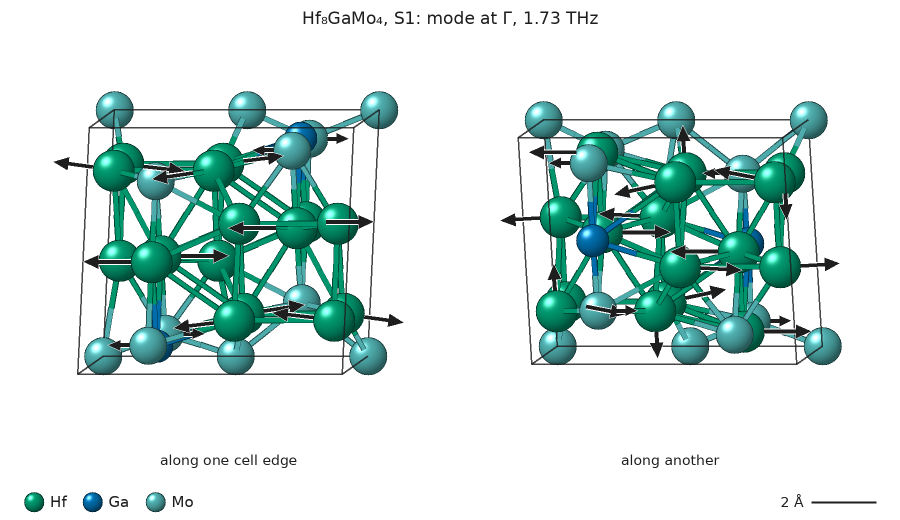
The lowest optical mode at Γ, in S1: 1.73 THz (58 cm⁻¹). By kinetic energy it is 97% Hf. The arrows give the atoms' displacements, much enlarged and seen along two edges of the cell. Those under 15% of the largest are left out.

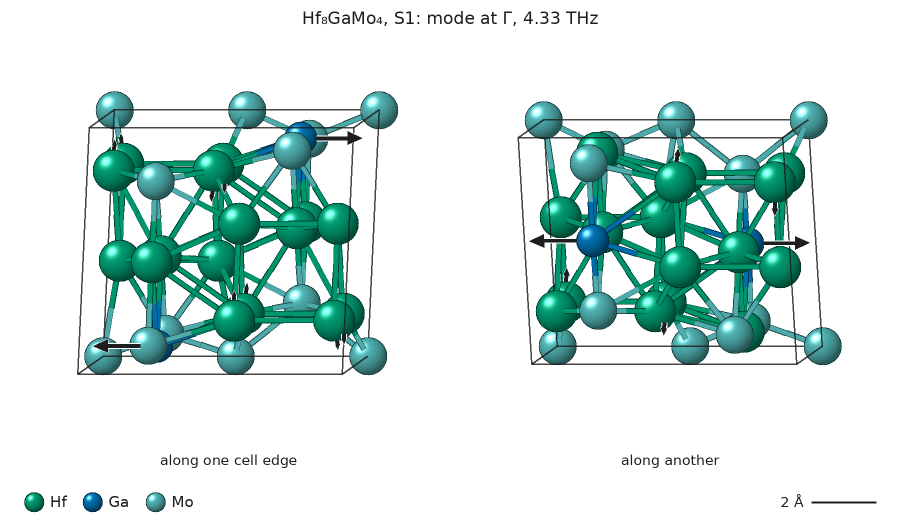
The mode at Γ in which Ga carries most of the motion, in S1: 4.33 THz (144 cm⁻¹). By kinetic energy it is 51% Ga and 48% Hf. The arrows give the atoms' displacements, much enlarged and seen along two edges of the cell. Those under 15% of the largest are left out.

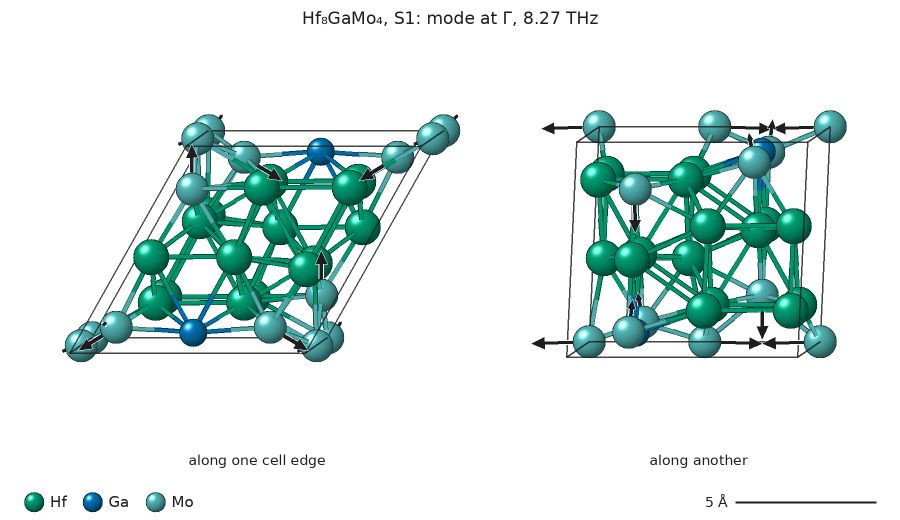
The highest mode at Γ, in S1: 8.27 THz (276 cm⁻¹). By kinetic energy it is 99% Mo. The arrows give the atoms' displacements, much enlarged and seen along two edges of the cell. Those under 15% of the largest are left out.

## S2, at +1.9 meV/atom

Harmonic phonons, in a supercell of 39 atoms: the mean frequency is 3.88 THz and the highest 8.22 THz.
At Γ, in THz: 0.00 0.00 0.00 0.47 1.18 1.52 1.55 2.22 2.77 2.91 2.97 3.08 3.14 3.21 3.24 3.28 3.35 3.38 3.43 3.73 3.78 3.83 3.85 3.93 3.97 4.20 4.41 4.92 5.16 5.29 5.49 5.51 5.52 5.62 6.41 6.41 6.71 8.09 8.22
This small supercell only interpolates most wave vectors, so imaginary modes in it are weak evidence of instability. They came out at q = (0, 0.5, 0), 0.75i THz; q = (0, 0.5, 0.5), 0.73i THz.
On the mesh, 0.3% of the modes came out below 0.3i THz. Imaginary modes count as real in what follows.
The zero-point energy is 24.1 meV/atom. The vibrational free energy is -43.4 meV/atom at 300 K and -389.7 at 900 K, with entropies of 4.79 and 8.04 k per atom.

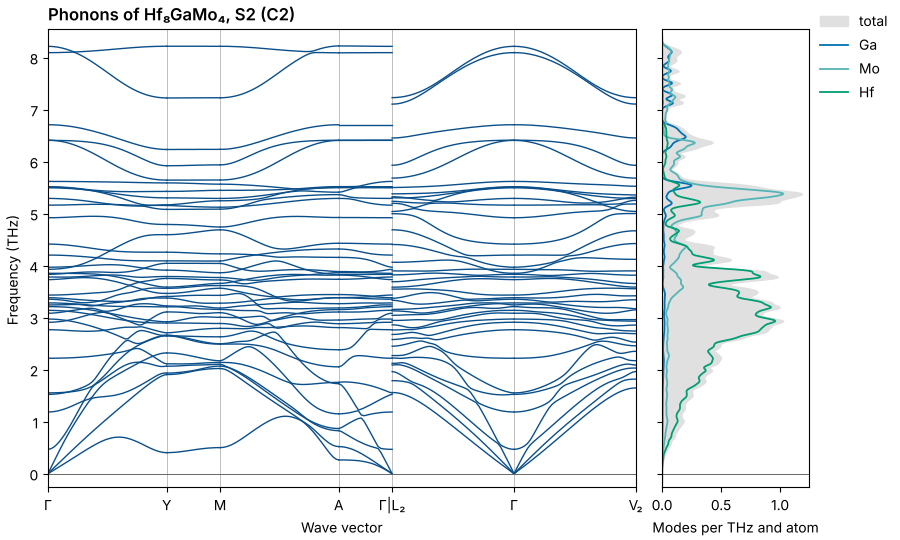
The phonon dispersion of S2, at +1.9 meV/atom, and its density of states by element, from finite displacements in a supercell of 416 atoms in the learned potential, with no splitting of longitudinal and transverse optical modes at Γ. No branch is imaginary. The search's smaller supercell had given 0.75i THz at q = (0, 0.5, 0), which this one doesn't bear out. The top tenth of the frequency range, which ends near 8.2 THz, is 56% Mo and 43% Ga by kinetic energy, and the lowest 15% of the modes are 83% Hf.

## S5, at +4.2 meV/atom

Harmonic phonons, in a supercell of 117 atoms: the mean frequency is 3.89 THz and the highest 8.45 THz.
At the few wave vectors tested for instability, no mode lies below 0.3i THz.
The zero-point energy is 24.1 meV/atom. The vibrational free energy is -42.6 meV/atom at 300 K and -387.3 at 900 K, with entropies of 4.76 and 8.01 k per atom.

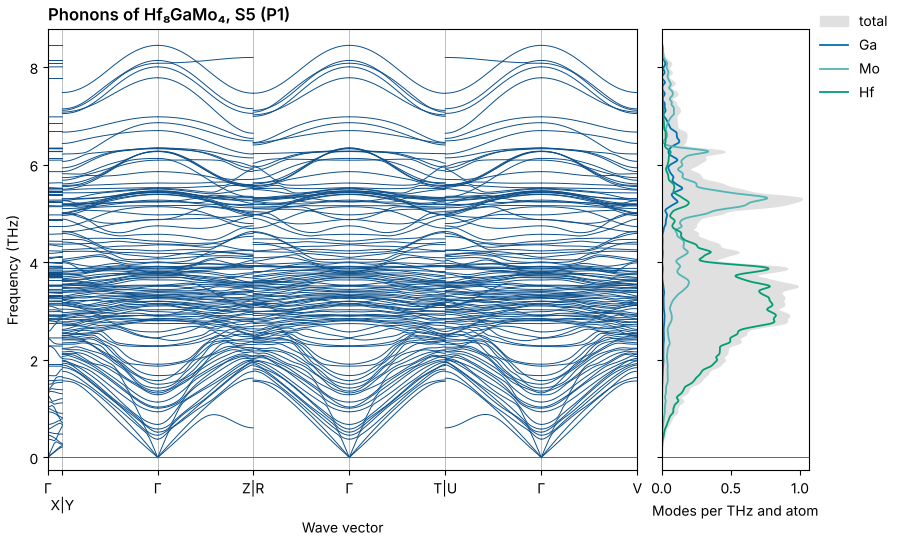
The phonon dispersion of S5, at +4.2 meV/atom, and its density of states by element, from finite displacements in a supercell of 1248 atoms in the learned potential, with no splitting of longitudinal and transverse optical modes at Γ. No branch is imaginary. The top tenth of the frequency range, which ends near 8.5 THz, is 72% Mo and 24% Ga by kinetic energy, and the lowest 15% of the modes are 84% Hf.
